# Isotope shifts of the vibrations: Ca3Cr2Ga2O3F18, polymorph F1

The nominal charges in Ca3Cr2Ga2O3F18 are Ca +2, Cr +6, Ga +3, O -2 and F -1.

## Ordering F1-1 (P1)

It stands for 85% of the polymorph at 300 K. Its modes are its own, so what follows isn't averaged with other orderings.

The modes are from r²SCAN+rVV10 with a Hubbard U of 4.25 eV on Cr, in our DFT code. The log of the vibrations tells of the spins and the U.

Changing an isotope changes the masses and leaves the force constants alone, so the shifts show which atoms each line belongs to. The dynamical matrix was built again from the force constants that were calculated for the vibrations at Γ, with each of the elements below in turn given another mass, and modes were paired by the overlap of their eigenvectors. A star marks a pair whose squared overlap is under 0.7, where the new mass mixes neighbouring modes and the shift means little. The masses are physical constants.

| Element | Usual mass (amu) | Substituted mass (amu) |
| --- | --- | --- |
| O | 15.999 | 17.999 |
| Ca | 40.078 | 43.955 |
| Cr | 51.996 | 53.939 |
| Ga | 69.723 | 70.925 |

| cm⁻¹ | Symmetry | O's share (%), and shift with ¹⁸O (cm⁻¹) | Ca's share (%), and shift with ⁴⁴Ca (cm⁻¹) | Cr's share (%), and shift with ⁵⁴Cr (cm⁻¹) | Ga's share (%), and shift with ⁷¹Ga (cm⁻¹) |
| --- | --- | --- | --- | --- | --- |
| 39.7 | A | 67, -1.62 | 4, -0.08 | 9, -0.07 | 3, -0.01 |
| 44.9 | A | 73, -1.94 | 6, -0.13 | 5, -0.04 | 2, -0.01 |
| 51.6 | A | 58, -1.61 | 5, -0.13 | 12, -0.11 | 5, -0.02 |
| 64.0 | A | 23, -0.87 | 16, -0.50 | 17, -0.20 | 6, -0.03 |
| 75.2 | A | 88, -3.78 | 4, -0.13 | 1, -0.01 | 1, -0.01 |
| 83.6 | A | 21, -1.57 | 11, -0.46 | 13, -0.20 | 8, -0.06 |
| 89.3 | A | 62, -2.92 | 3, -0.12 | 2, -0.03 | 4, -0.03 |
| 93.4 | A | 6, -0.34 | 36, -1.59 | 9, -0.16 | 10, -0.08 |
| 98.7 | A | 12, -0.63 | 14, -0.65 | 3, -0.05 | 9, -0.08 |
| 102.4 | A | 20, -1.51 | 8, -0.40 | 17, -0.32 | 8, -0.07 |
| 107.5 | A | 14, -0.85 | 6, -0.33 | 8, -0.15 | 13, -0.12 |
| 110.3 | A | 28, -2.15 | 15, -0.85 | 5, -0.10 | 8, -0.08 |
| 116.8 | A | 42, -2.25 | 8, -0.43 | 2, -0.03 | 9, -0.10 |
| 124.7 | A | 4, -0.21 | 12, -0.73 | 8, -0.19 | 14, -0.15 |
| 130.9 | A | 8, -0.50 | 20, -1.29 | 4, -0.10 | 5, -0.06 |
| 136.6 | A | 2, -0.22 | 17, -1.14 | 3, -0.09 | 18, -0.22 |
| 142.7 | A | 4, -0.49 | 7, -0.49 | 9, -0.25 | 19, -0.23 |
| 144.6 | A | 10, -0.68 | 21, -1.47 | 2, -0.04 | 5, -0.06 |
| 151.9 | A | 22, -1.97 | 19, -1.31 | 2, -0.06 | 6, -0.07 |
| 156.7 | A | 4, -0.29 | 32, -2.38 | 3, -0.10 | 10, -0.13 |
| 158.1 | A | 4, -0.31 | 15, -1.09 | 7, -0.19 | 8, -0.11 |
| 162.3 | A | 2, -0.14 | 5, -0.34 | 2, -0.06 | 1, -0.02 |
| 167.3 | A | 1, -0.13 | 8, -0.62 | 10, -0.32 | 6, -0.09 |
| 173.8 | A | 1, -0.15 | 6, -0.51 | 5, -0.15 | 12, -0.18 |
| 178.5 | A | 1, -0.09 | 16, -1.29 | 2, -0.08 | 17, -0.27 |
| 185.6 | A | 3, -0.27 | 9, -0.88 | 3, -0.11 | 6, -0.09 |
| 188.9 | A | 1, -0.06 | 13, -1.10 | 3, -0.11 | 5, -0.08 |
| 192.5 | A | 1, -0.11 | 9, -0.81 | 4, -0.14 | 4, -0.07 |
| 198.1 | A | 1, -0.16 | 15, -1.39 | 3, -0.09 | 7, -0.11 |
| 206.9 | A | 0, -0.03 | 27, -2.67 | 2, -0.09 | 5, -0.09 |
| 209.0 | A | 1, -0.20 | 23, -2.26 | 2, -0.08 | 12, -0.22 |
| 214.7 | A | 3, -0.38 | 27, -2.77 | 4, -0.18 | 7, -0.13 |
| 222.1 | A | 2, -0.34 | 28, -2.80 | 5, -0.19 | 6, -0.11 |
| 228.6 | A | 11, -1.64 | 17, -1.58 | 3, -0.14 | 4, -0.08 |
| 234.3 | A | 3, -0.36 | 14, -1.52 | 3, -0.15 | 11, -0.21 |
| 237.5 | A | 0, -0.04 | 18, -1.86 | 1, -0.06 | 12, -0.24 |
| 251.9 | A | 4, -0.54 | 14, -1.70 | 4, -0.21 | 4, -0.09 |
| 255.6 | A | 20, -3.08 | 9, -1.02 | 2, -0.07 | 4, -0.08 |
| 270.6 | A | 7, -1.27 | 15, -1.89 | 5, -0.31 | 5, -0.11 |
| 271.2 | A | 4, -0.57 | 16, -1.94 | 4, -0.18 | 3, -0.07 |
| 275.8 | A | 2, -0.34 | 8, -0.99 | 3, -0.13 | 8, -0.19 |
| 280.0 | A | 4, -0.69 | 11, -1.65 | 6, -0.29 | 8, -0.19 |
| 288.8 | A | 1, -0.13 | 22, -2.56 | 3, -0.16 | 4, -0.10 |
| 298.9 | A | 1, -0.15 | 23, -3.07 | 5, -0.26 | 11, -0.28 |
| 302.5 | A | 16, -2.79 | 11, -1.48 | 5, -0.26 | 2, -0.04 |
| 307.7 | A | 6, -0.86 | 16, -2.53 | 5, -0.29 | 2, -0.05 |
| 312.6 | A | 1, -0.18 | 14, -1.96 | 6, -0.36 | 9, -0.24 |
| 320.5 | A | 2, -0.32 | 16, -2.58 | 7, -0.40 | 2, -0.06 |
| 326.3 | A | 1, -0.15 | 28, -3.57 | 2, -0.14 | 3, -0.07 |
| 333.4 | A | 0, -0.06 | 17, -2.33 | 4, -0.22 | 9, -0.27 |
| 336.5 | A | 6, -1.28 | 5, -0.80 | 8, -0.50 | 4, -0.10 |
| 346.1 | A | 9, -1.53 | 9, -1.44 | 5, -0.33 | 2, -0.05 |
| 348.8 | A | 1, -0.12 | 6, -0.86 | 5, -0.30 | 6, -0.19 |
| 353.9 | A | 2, -0.35 | 24, -3.58 | 3, -0.23 | 7, -0.21 |
| 360.7 | A | 0, -0.03 | 12, -1.71 | 4, -0.27 | 8, -0.27 |
| 362.4 | A | 1, -0.23 | 2, -0.34 | 6, -0.40 | 7, -0.20 |
| 369.3 | A | 3, -0.60 | 7, -0.96 | 10, -0.70 | 1, -0.04 |
| 377.0 | A | 1, -0.12 | 9, -1.63 | 4, -0.31 | 8, -0.28 |
| 381.2 | A | 4, -0.81 | 7, -1.19 | 7, -0.48 | 3, -0.09 |
| 383.6 | A | 0, -0.01 | 10, -1.42 | 4, -0.28 | 7, -0.22 |
| 387.7 | A | 0, -0.01 | 4, -0.55 | 1, -0.10 | 6, -0.21 |
| 401.9 | A | 0, 0.00 | 12, -1.91 | 1, -0.06 | 13, -0.43 |
| 425.1 | A | 0, -0.01 | 3, -0.42 | 2, -0.19 | 4, -0.13 |
| 460.9 | A | 0, 0.00 | 0, -0.09 | 3, -0.28 | 12, -0.46 |
| 466.5 | A | 0, -0.01 | 1, -0.14 | 3, -0.23 | 12, -0.47 |
| 487.1 | A | 0, -0.02 | 1, -0.12 | 11, -1.58* | 4, -0.25 |
| 487.5 | A | 0, -0.01 | 0, -0.08 | 9, -0.41 | 8, -0.23 |
| 493.5 | A | 0, -0.03 | 1, -0.16 | 15, -1.31 | 3, -0.14 |
| 504.6 | A | 0, -0.08 | 0, -0.06 | 27, -2.30 | 2, -0.06 |
| 519.6 | A | 0, -0.03 | 0, -0.10 | 11, -0.96 | 8, -0.35 |
| 546.3 | A | 0, -0.01 | 1, -0.12 | 15, -1.67 | 9, -0.44 |
| 558.1 | A | 0, -0.01 | 0, -0.04 | 19, -1.75 | 7, -0.34 |
| 571.6 | A | 0, -0.12 | 0, -0.04 | 3, -0.39 | 21, -1.01 |
| 580.7 | A | 0, -0.07 | 1, -0.14 | 7, -0.71 | 9, -0.43 |
| 590.0 | A | 1, -0.64 | 0, -0.10 | 5, -0.58 | 5, -0.26 |
| 593.1 | A | 2, -0.58 | 0, -0.10 | 9, -0.92 | 2, -0.09 |
| 638.9 | A | 0, -0.03 | 2, -0.56 | 6, -0.64 | 5, -0.29 |
| 655.6 | A | 1, -0.42 | 1, -0.18 | 38, -4.43 | 1, -0.05 |
| 678.4 | A | 1, -0.60 | 0, -0.08 | 36, -4.34 | 0, 0.00 |
| 990.7 | A | 73, -40.64 | 0, 0.00 | 26, -4.69 | 0, 0.00 |
| 1609.6 | A | 100, -92.07 | 0, 0.00 | 0, 0.00 | 0, 0.00 |

For a small change of mass, or a mode that the element dominates, and unless the mode mixes with a near one of its own symmetry, a shift is close to ω[√(1 − s(1 − m/m′)) − 1], where m and m′ are the two masses and s is the element's share of the kinetic energy. That is exact for a diatomic molecule, and for any mode to first order in the change of mass. For the mode at 1610 cm⁻¹ (A) with ¹⁸O that is 1609.6 × [√(1 − 1.000 × 0.1111) − 1] = -92.07 cm⁻¹, against -92.07 from the whole matrix. The shifts are harmonic, and leave out the change of volume and the disorder of a mixture of isotopes.

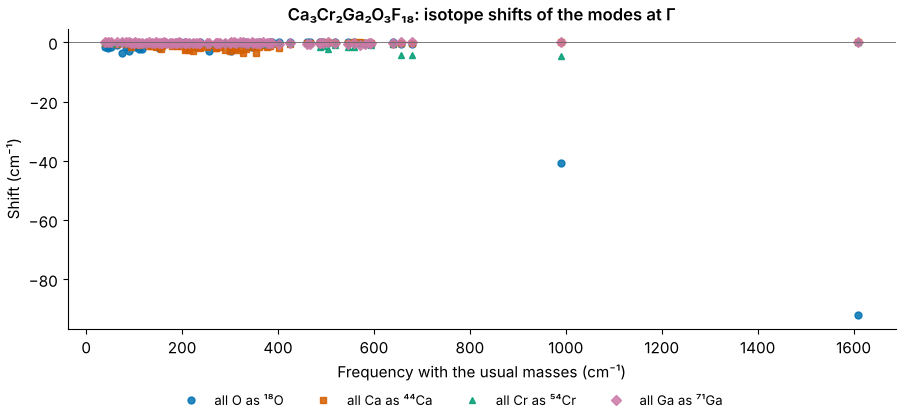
How far each real mode at Γ of ordering F1-1 (P1) moves when all atoms of one element are given another isotope's mass.
